# The electronic properties of each polymorph of SrNb5Pt3

SrNb5Pt3 is treated as an alloy, with no charges. A search with a learned interatomic potential found its low states, of which a few were chosen to stand for the rest. The states were relaxed in DFT (VASP 6.6.1, r²SCAN+rVV10, PAW, a cutoff of 600 eV, no spin-orbit coupling and no U), keeping their symmetry. They were picked by the potential's energies, as the lowest states of the close polymorphs and of some unlike ones, with samples of the orderings, so some low states are left out. The relaxations used a coarser k-mesh than the final energies and bands. A structure is given by its space group, its conventional cell in Å and degrees, and one atom of each site, with its Wyckoff position and fractional coordinates. Wave vectors and meshes refer to the primitive cell that was calculated, which isn't always the one printed. An atom's neighbours are those within 1.2 times the distance of its nearest, with each distance scaled by the two atoms' covalent radii, and any within the sum of those radii.

The states, with their space group (at a looser tolerance than in the listed structures), their energy in meV per atom above the lowest in DFT and in the learned potential, their volume in Å³/atom, and their r²SCAN+rVV10 gap in eV:
F1-1 (one ordering of polymorph F1), P1: 0.0, +1.8, 18.64, metal
F2-1 (one ordering of polymorph F2), Pma2: +5.9, 0.0, 18.57, metal
S16 (an ordered state), Pm: +9.9, +7.8, 19.20, metal, not fully relaxed
F1-20 (an ordering of polymorph F1), P1: +11.7, +14.1, 18.64, metal
F2-4 (an ordering of polymorph F2), Pm: +11.9, +5.8, 18.48, metal, not fully relaxed
F2-6 (an ordering of polymorph F2), Pm: +14.3, +9.1, 18.55, metal, not fully relaxed
F2-20 (an ordering of polymorph F2), Pm: +18.4, +12.1, 18.52, metal, not fully relaxed
F1-SQS (a special quasirandom structure of polymorph F1), P1: +240.1, +225.6, 18.86, metal

The polymorphs in DFT, with the static energy of the lowest state calculated for each, in meV per atom above the lowest of all and then against the competing mixture:
F1: 0.0, +133.2
F2: +5.9, +139.1
S16: +9.9, +143.1
Of the potential's leading polymorphs, F3, S122 and S153 have no DFT result.
In static DFT SrNb5Pt3 lies 133.2 meV/atom above Nb3Pt, Sr5Pt4 and NbPt, which are DFT's lowest mixture of the solids that the potential put in a mixture at any temperature. With the potential's free energies shifted by DFT, the lowest polymorph with DFT and its free energy above the products in meV per atom are F1 at +132.9 at 100 K, F1 at +132.2 at 300 K, F1 at +131.6 at 450 K, F1 at +130.8 at 600 K and F1 at +127.8 at 900 K. On that basis, at 100, 300, 450, 600 and 900 K SrNb5Pt3 is unstable, and would split into Nb3Pt, NbPt and Sr5Pt4.

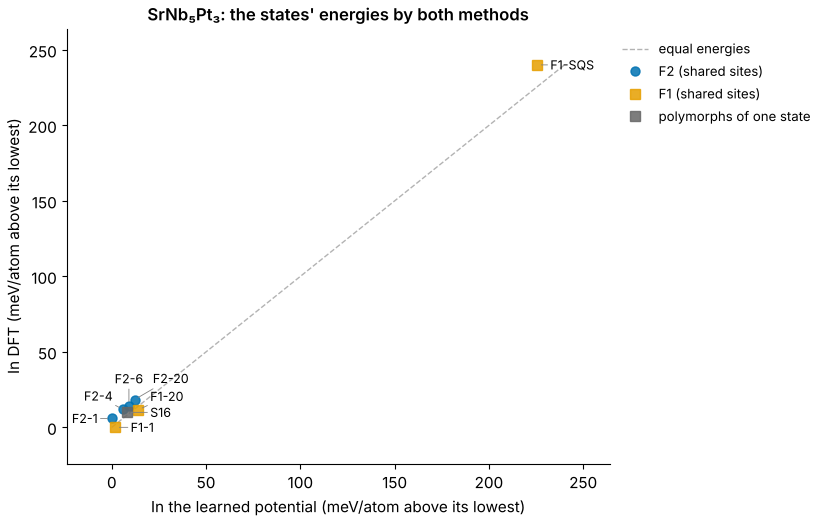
The static energies of the 8 states calculated in r²SCAN+rVV10 against the learned potential's, by polymorph. DFT puts F1-1 lowest, and the potential's lowest of these, F2-1, 5.9 meV/atom above it. After a common shift the two differ by 5.0 meV/atom, as a root mean square.

## Each polymorph's properties

Each polymorph has its own properties, averaged over its own orderings and no others. An ordering's share is the potential's, for all the orderings that it stands for, times the Boltzmann factor of what DFT changes in the energy of its cell. Where one ordering's DFT energy is rough, its polymorph keeps the potential's shares, and DFT moves no weight. An error of 1 meV per atom in a large cell is several kT, so DFT's shares can fall on one ordering by chance, and the average under the potential's own shares follows in brackets. The spread is that over the orderings. The polymorphs' properties are for static structures, with no thermal expansion and no shift of the gap by vibrations.

Polymorph F1 at 1500 K: F1-20 70%, F1-1 30%. That is 1.7 effective orderings, and DFT moved 3.8% of the weight.
volume: 18.64 Å³/atom
share that is metallic: 1.00
r²SCAN+rVV10 gap: 0.000 eV
density of states at the Fermi level: 0.649 per eV and atom, spread 0.001 (0.649)

Polymorph F1 at 1800 K: F1-20 81%, F1-1 19%. That is 1.4 effective orderings, and DFT moved 2.4% of the weight.
volume: 18.64 Å³/atom
share that is metallic: 1.00
r²SCAN+rVV10 gap: 0.000 eV
density of states at the Fermi level: 0.649 per eV and atom, spread 0.001 (0.649)

Polymorph F2 at 750 K: F2-4 46%, F2-1 31%, F2-20 21%. That is 2.8 effective orderings, and the weights are the potential's.
volume: 18.52 Å³/atom, spread 0.04 (18.52)
share that is metallic: 1.00
r²SCAN+rVV10 gap: 0.000 eV
density of states at the Fermi level: 0.699 per eV and atom, spread 0.024 (0.699)

Polymorph F2 at 900 K: F2-4 44%, F2-20 38%, F2-1 17%, F2-6 1.1%. That is 2.8 effective orderings, and the weights are the potential's.
volume: 18.51 Å³/atom, spread 0.03 (18.51)
share that is metallic: 1.00
r²SCAN+rVV10 gap: 0.000 eV
density of states at the Fermi level: 0.701 per eV and atom, spread 0.025 (0.701)

Polymorph F2 at 1050 K: F2-20 51%, F2-4 37%, F2-1 10%, F2-6 1.2%. That is 2.4 effective orderings, and the weights are the potential's.
volume: 18.51 Å³/atom, spread 0.03 (18.51)
share that is metallic: 1.00
r²SCAN+rVV10 gap: 0.000 eV
density of states at the Fermi level: 0.705 per eV and atom, spread 0.024 (0.705)

Polymorph F2 at 1200 K: F2-20 62%, F2-4 31%, F2-1 6.3%, F2-6 1.2%. That is 2.1 effective orderings, and the weights are the potential's.
volume: 18.51 Å³/atom, spread 0.02 (18.51)
share that is metallic: 1.00
r²SCAN+rVV10 gap: 0.000 eV
density of states at the Fermi level: 0.709 per eV and atom, spread 0.024 (0.709)

Polymorph F2 at 1500 K: F2-20 75%, F2-4 21%, F2-1 2.8%, F2-6 1.1%. That is 1.6 effective orderings, and the weights are the potential's.
volume: 18.51 Å³/atom, spread 0.02 (18.51)
share that is metallic: 1.00
r²SCAN+rVV10 gap: 0.000 eV
density of states at the Fermi level: 0.714 per eV and atom, spread 0.021 (0.714)

Polymorph F2 at 1800 K: F2-20 84%, F2-4 14%, F2-1 1.5%. That is 1.4 effective orderings, and the weights are the potential's.
volume: 18.51 Å³/atom, spread 0.01 (18.51)
share that is metallic: 1.00
r²SCAN+rVV10 gap: 0.000 eV
density of states at the Fermi level: 0.718 per eV and atom, spread 0.018 (0.718)

Polymorph S16, which is taken as one ordered structure:
volume: 19.20 Å³/atom
share that is metallic: 1.00
r²SCAN+rVV10 gap: 0.000 eV
density of states at the Fermi level: 0.616 per eV and atom

The average density of states at the Fermi level of polymorph F2 at 900 K, as each ordering's share times its value:
F2-4: 0.4387 × 0.673 = 0.2954
F2-20: 0.3763 × 0.725 = 0.2728
F2-1: 0.1736 × 0.719 = 0.1247
F2-6: 0.0115 × 0.716 = 0.0082
The sum is 0.7012 over shares of 1.0001, which gives 0.701 per eV and atom.

The mean density of states of polymorph F2 at 300 K, per eV and atom, every 0.2 eV from -8 eV, with each ordering's valence top or Fermi level at 0:
0.01 0.03 0.06 0.03 0.06 0.11 0.10 0.16 0.29 0.39 0.24 0.38 0.51 0.72 0.86 1.13 1.18 1.08 1.02 1.33 1.37 1.40 1.41 1.26 1.30 1.40 1.09 1.04 0.94 0.89 0.75 0.96 1.09 0.91 1.00 1.13 0.97 0.86 0.92 0.85 0.70 0.66 0.68 0.67 0.78 0.84 0.74 0.79 0.74 0.73 0.74 0.85 0.87

The mean density of states of polymorph F2 at 900 K, per eV and atom, every 0.2 eV from -8 eV, with each ordering's valence top or Fermi level at 0:
0.03 0.03 0.04 0.06 0.07 0.12 0.15 0.23 0.29 0.36 0.43 0.50 0.59 0.62 0.74 1.04 1.17 1.21 1.30 1.28 1.26 1.29 1.24 1.18 1.24 1.37 1.26 1.12 0.97 0.89 0.74 0.89 0.94 0.88 1.00 1.11 1.03 0.96 0.88 0.76 0.69 0.72 0.73 0.73 0.75 0.75 0.71 0.78 0.79 0.72 0.72 0.79 0.82

The mean density of states of polymorph F1 at 300 K, per eV and atom, every 0.2 eV from -8 eV, with each ordering's valence top or Fermi level at 0:
0.02 0.05 0.04 0.06 0.13 0.07 0.14 0.12 0.17 0.21 0.34 0.54 0.66 1.03 1.24 1.19 1.32 1.35 1.51 1.77 1.73 1.25 1.39 1.35 1.07 0.82 0.75 0.77 0.75 0.72 0.69 0.88 0.90 0.97 1.04 1.01 0.94 0.90 0.74 0.71 0.64 0.62 0.79 0.84 1.05 0.97 0.80 0.68 0.80 0.93 0.90 0.71

The mean density of states of polymorph F1 at 900 K, per eV and atom, every 0.2 eV from -8 eV, with each ordering's valence top or Fermi level at 0:
0.02 0.05 0.04 0.07 0.13 0.07 0.12 0.11 0.17 0.22 0.34 0.56 0.67 1.04 1.21 1.18 1.30 1.35 1.48 1.78 1.72 1.25 1.37 1.39 1.11 0.80 0.74 0.79 0.76 0.71 0.72 0.89 0.90 0.95 1.03 0.98 0.95 0.92 0.74 0.69 0.64 0.65 0.79 0.85 1.06 0.94 0.77 0.68 0.80 0.93 0.94 0.73

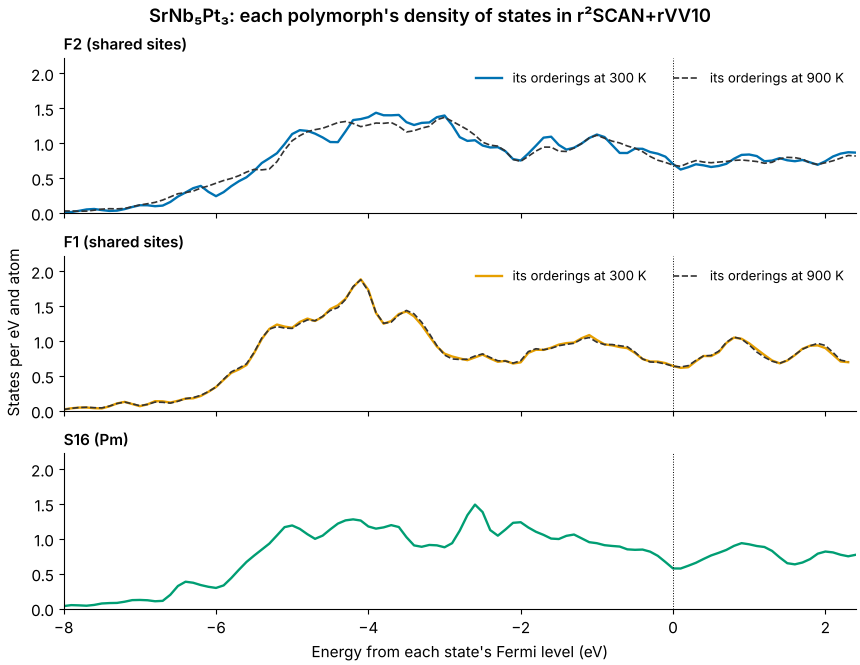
The density of states of F2, F1 and S16. F2 and F1 are each averaged over its own static orderings, as weighted at 300 and 900 K. Each state's Fermi level is put at 0, and each is smeared by 0.1 eV.
